# The electronic properties of each polymorph of Sn2B2OF8

The nominal charges in Sn2B2OF8 are Sn +2, B +3, O -2 and F -1. A search with a learned interatomic potential found its low states, of which a few were chosen to stand for the rest. The states were relaxed in DFT (VASP 6.6.1, r²SCAN+rVV10, PAW, a cutoff of 600 eV, no spin-orbit coupling and no U), keeping their symmetry. They were picked by the potential's energies, as the lowest states of the close polymorphs and of some unlike ones, with samples of the orderings, so some low states are left out. The relaxations used a coarser k-mesh than the final energies and bands. A structure is given by its space group, its conventional cell in Å and degrees, and one atom of each site, with its Wyckoff position and fractional coordinates. Wave vectors and meshes refer to the primitive cell that was calculated, which isn't always the one printed. An atom's neighbours are those within 1.2 times the distance of its nearest, with each distance scaled by the two atoms' covalent radii, and any within the sum of those radii.

The states, with their space group (at a looser tolerance than in the listed structures), their energy in meV per atom above the lowest in DFT and in the learned potential, their volume in Å³/atom, and their r²SCAN+rVV10 gap in eV:
S1 (an ordered state), P1: 0.0, 0.0, 12.75, 4.70 (7.19 in the hybrid)
S4 (an ordered state), P1: 0.0, +1.4, 12.65, 4.71 (7.18 in the hybrid)
S8 (an ordered state of polymorph S4), P1: +0.1, +2.6, 12.59, 4.71 (7.15 in the hybrid)
S5 (an ordered state), P1: +0.1, +1.5, 12.64, 4.70 (7.18 in the hybrid)
S7 (an ordered state of polymorph S5), P1: +0.1, +2.3, 12.61, 4.71 (7.19 in the hybrid)
S6 (an ordered state), P1: +0.1, +2.3, 12.58, 4.74 (7.23 in the hybrid)
S2 (an ordered state), P-1: +3.0, +0.7, 13.21, 4.69 (7.15 in the hybrid)
S3 (an ordered state of polymorph F1), P1: +4.0, +0.9, 13.34, 4.89 (7.51 in the hybrid)
S9 (an ordered state), P1: +4.2, +3.1, 13.00, 4.55 (7.03 in the hybrid)
S11 (an ordered state), P1: +4.4, +3.9, 12.94, 4.55 (7.02 in the hybrid)
S23 (an ordered state), P21: +7.5, +4.9, 13.30, 4.44 (6.91 in the hybrid)
S42 (an ordered state), P1: +10.4, +6.7, 13.39, 4.99 (7.64 in the hybrid)
S70 (an ordered state), P1: +11.6, +7.9, 13.32, 4.84 (7.50 in the hybrid)
S76 (an ordered state), P1: +12.7, +8.1, 13.31, 4.69 (7.20 in the hybrid)
S93 (an ordered state), Cc: +13.4, +8.7, 13.62, 5.01 (7.55 in the hybrid)
S131 (an ordered state), P1: +14.1, +9.9, 13.58, 4.91 (7.57 in the hybrid)
S108 (an ordered state), P-1: +15.8, +9.4, 14.19, 4.97 (7.71 in the hybrid)
S278 (an ordered state), P1: +20.8, +16.1, 13.33, 4.92 (7.57 in the hybrid)
S195 (an ordered state), P1: +21.6, +12.8, 14.20, 5.06 (7.64 in the hybrid)
S280 (an ordered state of polymorph S278), P1: +23.2, +16.1, 13.43, 4.88 (7.52 in the hybrid)
S286 (an ordered state of polymorph S287), P1: +24.7, +16.3, 13.61, 5.01 (7.73 in the hybrid)
S287 (an ordered state), P1: +25.1, +16.3, 13.66, 4.98 (7.72 in the hybrid)
S610 (an ordered state), P-1: +32.1, +24.4, 13.62, 3.69 (5.97 in the hybrid)
S1022 (an ordered state), P1: +38.0, +31.8, 14.17, 4.32 (6.84 in the hybrid)
S1154 (an ordered state), P1: +40.7, +34.6, 13.92, 4.18 (6.64 in the hybrid)
F1-SQS (a special quasirandom structure of polymorph F1), P1: +91.0, +85.2, 14.36, 3.80 (6.28 in the hybrid)
The hybrid's share of exact exchange is 1/ε∞. For S610, S1022, S1154, S93, S76, S23, S195, F1-SQS, S2, S5, S7, S6, S9 and S11 it was taken from another low structure's ε∞. Any other ordering takes its framework's.

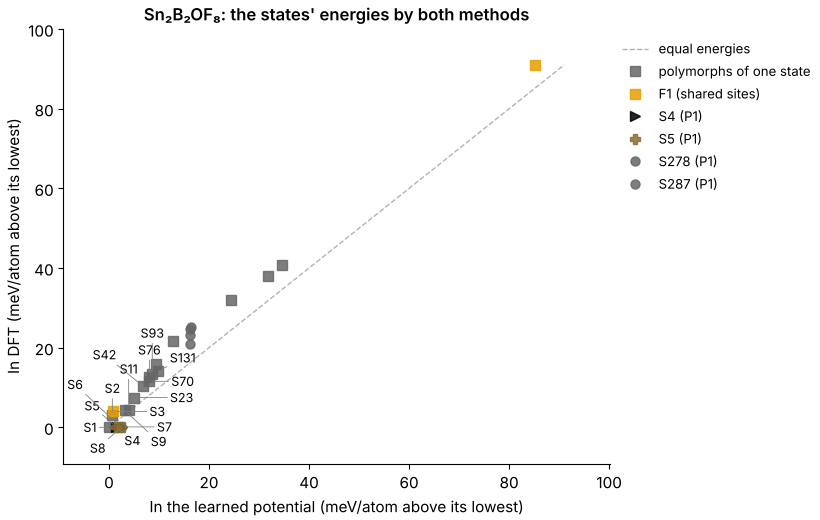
The static energies of the 26 states relaxed in r²SCAN+rVV10 against the learned potential's, by polymorph. Both put S1 lowest. After a common shift the two differ by 3.5 meV/atom, as a root mean square.

## Each polymorph's properties

The polymorphs' properties are for static structures, with no thermal expansion and no shift of the gap by vibrations.

Polymorph S1, which is taken as one ordered structure:
volume: 12.75 Å³/atom
r²SCAN+rVV10 gap: 4.702 eV
r²SCAN+rVV10 direct gap: 4.821 eV
gap in the hybrid: 7.188 eV
mean inverse hole mass: 0.59 per electron mass
mean inverse electron mass: 0.78 per electron mass
framework's ε∞: 2.78

Polymorph S4, which is taken as one ordered structure, from its state S8:
volume: 12.59 Å³/atom
r²SCAN+rVV10 gap: 4.705 eV
r²SCAN+rVV10 direct gap: 4.798 eV
gap in the hybrid: 7.149 eV
mean inverse hole mass: 0.59 per electron mass
mean inverse electron mass: 0.76 per electron mass
framework's ε∞: 2.81

Polymorph S5, which is taken as one ordered structure, from its state S7:
volume: 12.61 Å³/atom
r²SCAN+rVV10 gap: 4.711 eV
r²SCAN+rVV10 direct gap: 4.808 eV
gap in the hybrid: 7.195 eV
mean inverse hole mass: 0.59 per electron mass
mean inverse electron mass: 0.84 per electron mass

Polymorph S6, which is taken as one ordered structure:
volume: 12.58 Å³/atom
r²SCAN+rVV10 gap: 4.743 eV
r²SCAN+rVV10 direct gap: 4.831 eV
gap in the hybrid: 7.228 eV
mean inverse hole mass: 0.56 per electron mass
mean inverse electron mass: 0.81 per electron mass

Polymorph S2, which is taken as one ordered structure:
volume: 13.21 Å³/atom
r²SCAN+rVV10 gap: 4.691 eV
r²SCAN+rVV10 direct gap: 4.797 eV
gap in the hybrid: 7.151 eV
mean inverse hole mass: 0.32 per electron mass
mean inverse electron mass: 0.33 per electron mass

Polymorph F1, from its one ordering with a weight in DFT, S3:
volume: 13.34 Å³/atom
r²SCAN+rVV10 gap: 4.891 eV
r²SCAN+rVV10 direct gap: 5.011 eV
gap in the hybrid: 7.512 eV
mean inverse hole mass: 0.29 per electron mass
mean inverse electron mass: 0.75 per electron mass
framework's ε∞: 2.64

Polymorph S9, which is taken as one ordered structure:
volume: 13.00 Å³/atom
r²SCAN+rVV10 gap: 4.555 eV
r²SCAN+rVV10 direct gap: 4.692 eV
gap in the hybrid: 7.026 eV
mean inverse hole mass: 0.48 per electron mass
mean inverse electron mass: 0.64 per electron mass

Polymorph S11, which is taken as one ordered structure:
volume: 12.94 Å³/atom
r²SCAN+rVV10 gap: 4.550 eV
r²SCAN+rVV10 direct gap: 4.683 eV
gap in the hybrid: 7.019 eV
mean inverse hole mass: 0.48 per electron mass
mean inverse electron mass: 0.62 per electron mass

Polymorph S23, which is taken as one ordered structure:
volume: 13.30 Å³/atom
r²SCAN+rVV10 gap: 4.443 eV
r²SCAN+rVV10 direct gap: 4.607 eV
gap in the hybrid: 6.905 eV
mean inverse hole mass: 0.64 per electron mass
mean inverse electron mass: 0.76 per electron mass

Polymorph S42, which is taken as one ordered structure:
volume: 13.39 Å³/atom
r²SCAN+rVV10 gap: 4.988 eV
r²SCAN+rVV10 direct gap: 5.137 eV
gap in the hybrid: 7.643 eV
mean inverse hole mass: 0.27 per electron mass
mean inverse electron mass: -0.03 per electron mass (negative, so the band's curvature isn't resolved)
framework's ε∞: 2.64

Polymorph S70, which is taken as one ordered structure:
volume: 13.32 Å³/atom
r²SCAN+rVV10 gap: 4.843 eV
r²SCAN+rVV10 direct gap: 5.019 eV
gap in the hybrid: 7.504 eV
mean inverse hole mass: 0.28 per electron mass
mean inverse electron mass: 0.40 per electron mass
framework's ε∞: 2.65

Polymorph S76, which is taken as one ordered structure:
volume: 13.31 Å³/atom
r²SCAN+rVV10 gap: 4.695 eV
r²SCAN+rVV10 direct gap: 4.801 eV
gap in the hybrid: 7.205 eV
mean inverse hole mass: 0.17 per electron mass
mean inverse electron mass: 0.54 per electron mass

Polymorph S93, which is taken as one ordered structure:
volume: 13.62 Å³/atom
r²SCAN+rVV10 gap: 5.006 eV
r²SCAN+rVV10 direct gap: 5.077 eV
gap in the hybrid: 7.553 eV
mean inverse hole mass: 0.22 per electron mass
mean inverse electron mass: 0.85 per electron mass

Polymorph S131, which is taken as one ordered structure:
volume: 13.58 Å³/atom
r²SCAN+rVV10 gap: 4.909 eV
r²SCAN+rVV10 direct gap: 5.010 eV
gap in the hybrid: 7.569 eV
mean inverse hole mass: 0.30 per electron mass
mean inverse electron mass: 0.26 per electron mass
framework's ε∞: 2.61

Polymorph S108, which is taken as one ordered structure:
volume: 14.19 Å³/atom
r²SCAN+rVV10 gap: 4.966 eV
r²SCAN+rVV10 direct gap: 5.106 eV
gap in the hybrid: 7.713 eV
mean inverse hole mass: 0.20 per electron mass
mean inverse electron mass: 0.66 per electron mass
framework's ε∞: 2.52

Polymorph S278, which is taken as one ordered structure:
volume: 13.33 Å³/atom
r²SCAN+rVV10 gap: 4.919 eV
r²SCAN+rVV10 direct gap: 4.919 eV
gap in the hybrid: 7.568 eV
mean inverse hole mass: 0.14 per electron mass
mean inverse electron mass: 0.86 per electron mass
framework's ε∞: 2.64

Polymorph S195, which is taken as one ordered structure:
volume: 14.20 Å³/atom
r²SCAN+rVV10 gap: 5.056 eV
r²SCAN+rVV10 direct gap: 5.134 eV
gap in the hybrid: 7.642 eV
mean inverse hole mass: 0.18 per electron mass
mean inverse electron mass: 0.61 per electron mass

Polymorph S287 at 100 K, from its state S286 alone, its lowest in free energy:
volume: 13.61 Å³/atom
r²SCAN+rVV10 gap: 5.013 eV
r²SCAN+rVV10 direct gap: 5.018 eV
gap in the hybrid: 7.734 eV
mean inverse hole mass: 0.16 per electron mass
mean inverse electron mass: 0.55 per electron mass
framework's ε∞: 2.60

Polymorph S287 at 200 K, from its state S286 alone, its lowest in free energy:
volume: 13.61 Å³/atom
r²SCAN+rVV10 gap: 5.013 eV
r²SCAN+rVV10 direct gap: 5.018 eV
gap in the hybrid: 7.734 eV
mean inverse hole mass: 0.16 per electron mass
mean inverse electron mass: 0.55 per electron mass
framework's ε∞: 2.60

Polymorph S287 at 300 K, from its state S286 alone, its lowest in free energy:
volume: 13.61 Å³/atom
r²SCAN+rVV10 gap: 5.013 eV
r²SCAN+rVV10 direct gap: 5.018 eV
gap in the hybrid: 7.734 eV
mean inverse hole mass: 0.16 per electron mass
mean inverse electron mass: 0.55 per electron mass
framework's ε∞: 2.60

Polymorph S287 at 450 K, from its state S286 alone, its lowest in free energy:
volume: 13.61 Å³/atom
r²SCAN+rVV10 gap: 5.013 eV
r²SCAN+rVV10 direct gap: 5.018 eV
gap in the hybrid: 7.734 eV
mean inverse hole mass: 0.16 per electron mass
mean inverse electron mass: 0.55 per electron mass
framework's ε∞: 2.60

Polymorph S287 at 600 K, from its state S287 alone, its lowest in free energy:
volume: 13.66 Å³/atom
r²SCAN+rVV10 gap: 4.981 eV
r²SCAN+rVV10 direct gap: 5.003 eV
gap in the hybrid: 7.718 eV
mean inverse hole mass: 0.16 per electron mass
mean inverse electron mass: 0.60 per electron mass
framework's ε∞: 2.60

Polymorph S287 at 750 K, from its state S287 alone, its lowest in free energy:
volume: 13.66 Å³/atom
r²SCAN+rVV10 gap: 4.981 eV
r²SCAN+rVV10 direct gap: 5.003 eV
gap in the hybrid: 7.718 eV
mean inverse hole mass: 0.16 per electron mass
mean inverse electron mass: 0.60 per electron mass
framework's ε∞: 2.60

Polymorph S287 at 900 K, from its state S287 alone, its lowest in free energy:
volume: 13.66 Å³/atom
r²SCAN+rVV10 gap: 4.981 eV
r²SCAN+rVV10 direct gap: 5.003 eV
gap in the hybrid: 7.718 eV
mean inverse hole mass: 0.16 per electron mass
mean inverse electron mass: 0.60 per electron mass
framework's ε∞: 2.60

Polymorph S287 at 1050 K, from its state S287 alone, its lowest in free energy:
volume: 13.66 Å³/atom
r²SCAN+rVV10 gap: 4.981 eV
r²SCAN+rVV10 direct gap: 5.003 eV
gap in the hybrid: 7.718 eV
mean inverse hole mass: 0.16 per electron mass
mean inverse electron mass: 0.60 per electron mass
framework's ε∞: 2.60

Polymorph S287 at 1200 K, from its state S287 alone, its lowest in free energy:
volume: 13.66 Å³/atom
r²SCAN+rVV10 gap: 4.981 eV
r²SCAN+rVV10 direct gap: 5.003 eV
gap in the hybrid: 7.718 eV
mean inverse hole mass: 0.16 per electron mass
mean inverse electron mass: 0.60 per electron mass
framework's ε∞: 2.60

Polymorph S287 at 1500 K, from its state S287 alone, its lowest in free energy:
volume: 13.66 Å³/atom
r²SCAN+rVV10 gap: 4.981 eV
r²SCAN+rVV10 direct gap: 5.003 eV
gap in the hybrid: 7.718 eV
mean inverse hole mass: 0.16 per electron mass
mean inverse electron mass: 0.60 per electron mass
framework's ε∞: 2.60

Polymorph S287 at 1800 K, from its state S287 alone, its lowest in free energy:
volume: 13.66 Å³/atom
r²SCAN+rVV10 gap: 4.981 eV
r²SCAN+rVV10 direct gap: 5.003 eV
gap in the hybrid: 7.718 eV
mean inverse hole mass: 0.16 per electron mass
mean inverse electron mass: 0.60 per electron mass
framework's ε∞: 2.60

Polymorph S610, which is taken as one ordered structure:
volume: 13.62 Å³/atom
r²SCAN+rVV10 gap: 3.693 eV
r²SCAN+rVV10 direct gap: 3.693 eV
gap in the hybrid: 5.968 eV
mean inverse hole mass: 0.23 per electron mass
mean inverse electron mass: 0.45 per electron mass

Polymorph S1022, which is taken as one ordered structure:
volume: 14.17 Å³/atom
r²SCAN+rVV10 gap: 4.319 eV
r²SCAN+rVV10 direct gap: 4.359 eV
gap in the hybrid: 6.841 eV
mean inverse hole mass: 0.20 per electron mass
mean inverse electron mass: 0.76 per electron mass

Polymorph S1154, which is taken as one ordered structure:
volume: 13.92 Å³/atom
r²SCAN+rVV10 gap: 4.175 eV
r²SCAN+rVV10 direct gap: 4.338 eV
gap in the hybrid: 6.639 eV
mean inverse hole mass: 0.56 per electron mass
mean inverse electron mass: 1.04 per electron mass

The mean density of states of polymorph F1 at 300 K, per eV and atom, every 0.2 eV from -8 eV, with each ordering's valence top or Fermi level at 0:
0.43 0.27 0.27 0.33 0.27 0.57 0.54 0.57 0.58 0.56 0.52 0.45 0.29 0.14 0.33 0.41 0.48 0.71 0.85 0.94 0.88 0.92 0.70 0.87 1.40 1.47 1.53 1.25 0.60 0.03 0.01 0.15 0.25 0.24 0.25 0.12 0.13 0.20 0.30 0.42 0.22 0.01 0.00 0.00 0.00 0.00 0.00 0.00 0.00 0.00 0.00 0.00 0.00 0.00 0.00 0.00 0.00 0.00 0.00 0.00 0.00 0.00 0.00 0.00 0.01 0.13 0.26 0.25 0.31 0.36 0.39

The mean density of states of polymorph F1 at 900 K, per eV and atom, every 0.2 eV from -8 eV, with each ordering's valence top or Fermi level at 0:
0.43 0.27 0.27 0.33 0.27 0.57 0.54 0.57 0.58 0.56 0.52 0.45 0.29 0.14 0.33 0.41 0.48 0.71 0.85 0.94 0.88 0.92 0.70 0.87 1.40 1.47 1.53 1.25 0.60 0.03 0.01 0.15 0.25 0.24 0.25 0.12 0.13 0.20 0.30 0.42 0.22 0.01 0.00 0.00 0.00 0.00 0.00 0.00 0.00 0.00 0.00 0.00 0.00 0.00 0.00 0.00 0.00 0.00 0.00 0.00 0.00 0.00 0.00 0.00 0.01 0.13 0.26 0.25 0.31 0.36 0.39

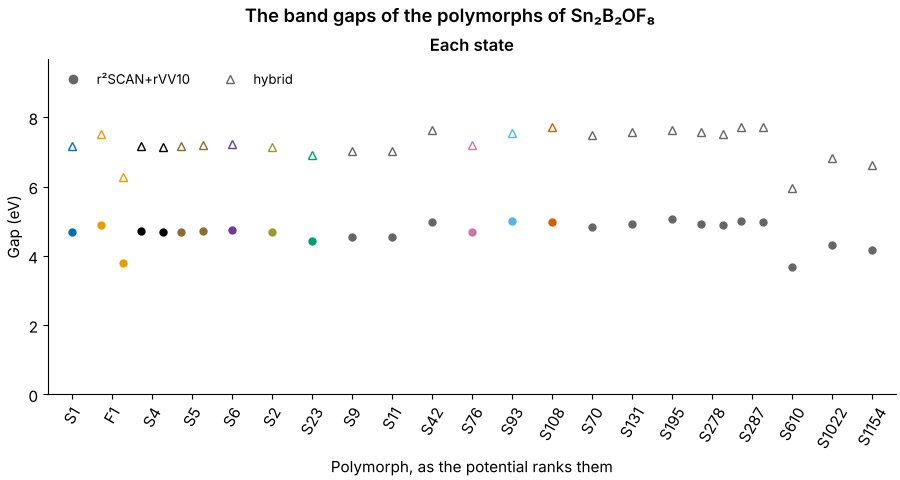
The gaps of each polymorph's states that have DFT, with the hybrid's as triangles; in r²SCAN+rVV10 S1 has 4.70 eV.

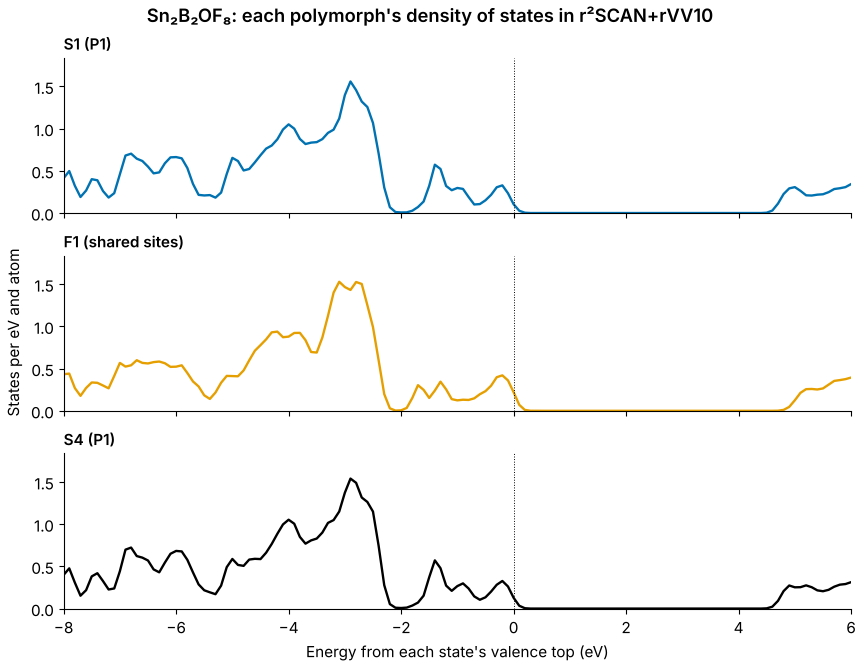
The density of states of S1, F1 and S4, the lowest 3 polymorphs in the potential at 300 K that have DFT. Each state's valence top is put at 0, and each is smeared by 0.1 eV.
